# Raman spectra of a single crystal: MoXeO3, polymorph S227

The nominal charges in MoXeO3 are Mo +4, Xe +2 and O -2.

The modes are from r²SCAN+rVV10, and the response to a field from r²SCAN, in our DFT code.

A single crystal shows a mode's Raman tensor entry by entry. With the laser polarised along i and the analyser along j, a line's area goes as the square of the entry ij, summed over a degenerate mode's partners, times (ν₀ − ν)⁴ (n + 1)/ν, as in a powder. So turning the crystal sorts the lines by symmetry. The tensors are those calculated for the Raman spectrum, in the Cartesian axes of the relaxed cell, and are printed in its log.

The largest area is that of the mode at 763 cm⁻¹ (Ag) in the geometry zz, where the squared entry is 434.2632 Å⁴/amu. With that as 100, at 532 nm and 300 K, the areas are:

| cm⁻¹ | Symmetry | xx | yy | zz | yz | xz | xy |
| --- | --- | --- | --- | --- | --- | --- | --- |
| 16.3 | Ag | 0.2 | 0.0 | 0.0 | 0.0 | 1.1 | 0.0 |
| 17.9 | Ag | 0.3 | 0.2 | 1.5 | 0.0 | 0.1 | 0.0 |
| 27.2 | Bg | 0.0 | 0.0 | 0.0 | 0.0 | 0.0 | 0.1 |
| 28.0 | Bg | 0.0 | 0.0 | 0.0 | 0.0 | 0.0 | 0.1 |
| 30.7 | Ag | 0.1 | 0.0 | 0.0 | 0.0 | 0.2 | 0.0 |
| 35.9 | Bg | 0.0 | 0.0 | 0.0 | 0.0 | 0.0 | 0.5 |
| 36.0 | Ag | 3.0 | 0.0 | 0.2 | 0.0 | 0.0 | 0.0 |
| 41.4 | Bg | 0.0 | 0.0 | 0.0 | 0.1 | 0.0 | 1.3 |
| 45.1 | Ag | 0.6 | 0.1 | 0.3 | 0.0 | 0.0 | 0.0 |
| 48.9 | Ag | 1.1 | 0.1 | 0.0 | 0.0 | 0.1 | 0.0 |
| 55.2 | Bg | 0.0 | 0.0 | 0.0 | 0.0 | 0.0 | 0.1 |
| 56.6 | Ag | 0.1 | 0.0 | 1.4 | 0.0 | 1.0 | 0.0 |
| 59.0 | Bg | 0.0 | 0.0 | 0.0 | 0.0 | 0.0 | 0.0 |
| 69.2 | Bg | 0.0 | 0.0 | 0.0 | 0.0 | 0.0 | 0.0 |
| 71.5 | Bg | 0.0 | 0.0 | 0.0 | 0.0 | 0.0 | 0.0 |
| 73.7 | Bg | 0.0 | 0.0 | 0.0 | 0.1 | 0.0 | 1.2 |
| 78.1 | Ag | 0.0 | 1.0 | 0.9 | 0.0 | 0.0 | 0.0 |
| 85.5 | Bg | 0.0 | 0.0 | 0.0 | 0.0 | 0.0 | 0.0 |
| 93.5 | Ag | 1.0 | 1.3 | 10.0 | 0.0 | 0.0 | 0.0 |
| 102.0 | Ag | 0.7 | 0.7 | 0.1 | 0.0 | 0.2 | 0.0 |
| 120.4 | Ag | 0.0 | 1.1 | 0.1 | 0.0 | 0.2 | 0.0 |
| 124.4 | Bg | 0.0 | 0.0 | 0.0 | 0.1 | 0.0 | 0.1 |
| 157.3 | Ag | 0.0 | 0.0 | 0.0 | 0.0 | 0.0 | 0.0 |
| 163.1 | Ag | 0.4 | 0.8 | 2.5 | 0.0 | 1.4 | 0.0 |
| 170.9 | Bg | 0.0 | 0.0 | 0.0 | 0.0 | 0.0 | 0.1 |
| 180.4 | Bg | 0.0 | 0.0 | 0.0 | 0.6 | 0.0 | 2.6 |
| 209.5 | Bg | 0.0 | 0.0 | 0.0 | 0.5 | 0.0 | 6.9 |
| 223.7 | Ag | 0.1 | 0.3 | 0.1 | 0.0 | 0.7 | 0.0 |
| 231.1 | Bg | 0.0 | 0.0 | 0.0 | 0.0 | 0.0 | 0.1 |
| 242.7 | Ag | 0.0 | 0.0 | 0.0 | 0.0 | 0.0 | 0.0 |
| 258.3 | Ag | 0.3 | 0.0 | 0.2 | 0.0 | 0.1 | 0.0 |
| 261.7 | Bg | 0.0 | 0.0 | 0.0 | 0.4 | 0.0 | 0.1 |
| 275.7 | Ag | 0.1 | 0.5 | 0.5 | 0.0 | 0.0 | 0.0 |
| 286.5 | Bg | 0.0 | 0.0 | 0.0 | 2.5 | 0.0 | 0.5 |
| 288.4 | Ag | 0.1 | 0.6 | 1.6 | 0.0 | 0.0 | 0.0 |
| 297.1 | Bg | 0.0 | 0.0 | 0.0 | 3.3 | 0.0 | 0.4 |
| 315.7 | Bg | 0.0 | 0.0 | 0.0 | 1.5 | 0.0 | 0.2 |
| 316.1 | Ag | 0.7 | 1.5 | 4.7 | 0.0 | 0.5 | 0.0 |
| 333.2 | Ag | 0.0 | 0.6 | 0.1 | 0.0 | 0.0 | 0.0 |
| 361.9 | Ag | 0.1 | 1.4 | 2.8 | 0.0 | 1.7 | 0.0 |
| 364.0 | Bg | 0.0 | 0.0 | 0.0 | 0.0 | 0.0 | 0.0 |
| 369.8 | Bg | 0.0 | 0.0 | 0.0 | 0.1 | 0.0 | 0.0 |
| 370.7 | Ag | 0.4 | 3.5 | 0.5 | 0.0 | 0.3 | 0.0 |
| 385.4 | Bg | 0.0 | 0.0 | 0.0 | 0.0 | 0.0 | 0.1 |
| 404.2 | Ag | 0.0 | 0.1 | 0.0 | 0.0 | 0.0 | 0.0 |
| 408.9 | Bg | 0.0 | 0.0 | 0.0 | 0.2 | 0.0 | 0.0 |
| 421.3 | Ag | 0.2 | 0.2 | 1.4 | 0.0 | 0.1 | 0.0 |
| 429.6 | Bg | 0.0 | 0.0 | 0.0 | 3.4 | 0.0 | 0.0 |
| 656.6 | Ag | 0.0 | 0.3 | 0.3 | 0.0 | 0.0 | 0.0 |
| 668.1 | Bg | 0.0 | 0.0 | 0.0 | 0.7 | 0.0 | 0.0 |
| 762.9 | Ag | 0.4 | 28.2 | 100.0 | 0.0 | 1.6 | 0.0 |
| 810.0 | Bg | 0.0 | 0.0 | 0.0 | 0.0 | 0.0 | 0.0 |
| 853.8 | Ag | 3.3 | 0.6 | 5.7 | 0.0 | 0.1 | 0.0 |
| 866.9 | Ag | 2.0 | 11.7 | 82.6 | 0.0 | 0.7 | 0.0 |
| 898.1 | Bg | 0.0 | 0.0 | 0.0 | 0.0 | 0.0 | 0.0 |
| 956.1 | Bg | 0.0 | 0.0 | 0.0 | 0.0 | 0.0 | 0.0 |
| 971.3 | Ag | 9.6 | 19.6 | 8.6 | 0.0 | 0.1 | 0.0 |
| 1027.7 | Bg | 0.0 | 0.0 | 0.0 | 0.0 | 0.0 | 0.0 |
| 1033.8 | Bg | 0.0 | 0.0 | 0.0 | 0.0 | 0.0 | 0.0 |
| 1034.9 | Ag | 10.4 | 7.5 | 2.3 | 0.0 | 0.0 | 0.0 |

The Raman tensors are static ones, which hold for a laser well below the crystal's electronic transitions. On its k-mesh, r²SCAN+rVV10 gives 1.51 eV for both the gap and the smallest direct gap. The r²SCAN run for the field gives a gap of 1.50 eV on its own mesh. HSE06 gives 2.18 eV, on the mesh of its run in a field. The laser's 2.33 eV is above every gap calculated here, so the crystal is likely to absorb the light and scatter it resonantly.

These gaps are only a guide to where absorption starts, since semilocal functionals tend to make gaps too small, a k-mesh can miss the band edges, and excitons are left out. The modes' frequencies and symmetries don't depend on the laser, but the strengths are those of scattering far from resonance, and a spectrum measured with this laser may have different ones.

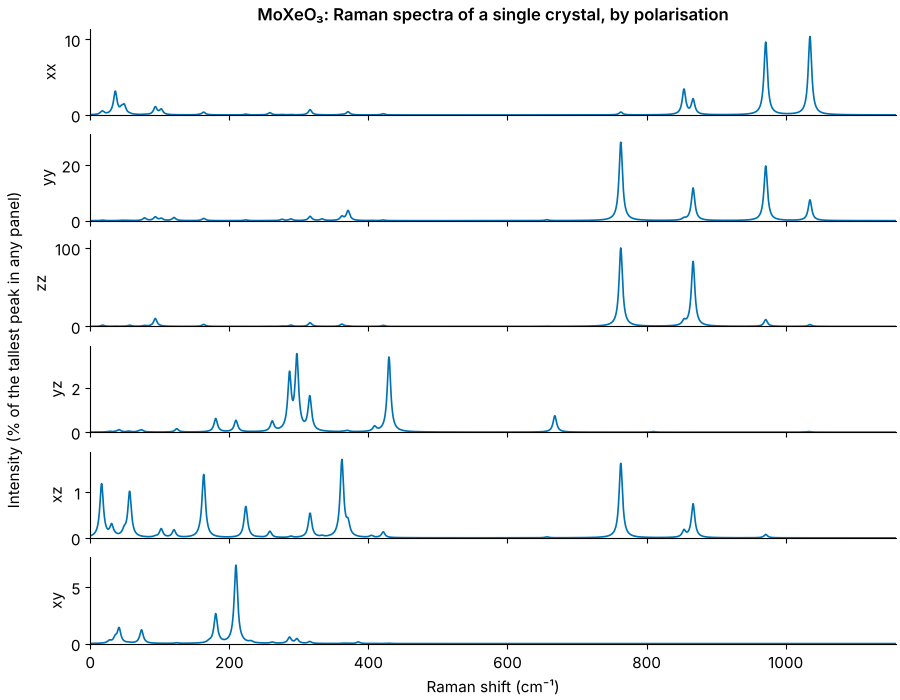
The Raman spectra of a single crystal of polymorph S227 of MoXeO3 at 532 nm and 300 K, with resonance left out. Each panel's two letters are the Cartesian axes along which the incoming and the scattered light are polarised, and each has its own scale. Lines are drawn 6 cm⁻¹ wide.
